# Inelastic neutron scattering: Yb8Sm4Eu15, polymorph F3

Yb8Sm4Eu15 is treated as an alloy, with no charges.

The phonons here are calculated in the learned interatomic potential that was used for the structure search.

A neutron that creates a phonon loses that phonon's energy, so the scattering at each momentum transfer Q maps the spectrum. For one mode of angular frequency ω and eigenvector e, the strength is |Σ b·exp(−Q·U·Q/2)·(Q·e)/√m|²·(n + 1)·ħ/(2ω). Σ runs over the primitive cell's N atoms, b is the natural element's coherent scattering length in pymatgen's table, U the atom's mean square displacement, m its mass and n the mode's occupation. The dynamical matrix is taken at Q with the atoms' positions in its phases, so e already holds the phase factor through which the atoms interfere. S(Q, E) is the sum of the strengths in an energy bin, averaged over the directions of Q, and divided by N and by the bin's width. Modes under 0.1 THz are left out.

Polymorph F3 is an ensemble of orderings. This covers ordering F3-333 (P1, 54 atoms), ordering F3-596 (P1, 54 atoms) and ordering F3-866 (P1, 54 atoms), which stand for 64%, 23% and 12% of its weight at 300 K, each for itself and for any uncalculated orderings that are assigned to it.

## Ordering F3-333

The phonons are the learned potential's, from a supercell of 1026 atoms. In each of 40 shells of Q, 0.25 1/Å thick, 100 vectors were drawn at random. The table gives S(Q, E) in thousandths of fm² per meV and atom, averaged over ranges of Q in 1/Å. Empty rows are skipped. Below the optical modes the scattering comes from few of the vectors, and is the least sure. Warming fills the low modes, but its thermal factor also weakens every one-phonon line, so the warm spectrum can lie under the cold one at high energies.

| Energy (meV) | 20 K, Q 0 to 2 | 20 K, Q 2 to 4 | 20 K, Q 4 to 6 | 20 K, Q 6 to 8 | 20 K, Q 8 to 10 | 300 K, Q 2 to 10 |
| --- | --- | --- | --- | --- | --- | --- |
| 0.3 to 0.6 | 1.6 | 48.4 | 18.9 | 60.0 | 115.4 | 290.5 |
| 0.6 to 0.9 | 3.0 | 17.3 | 45.0 | 127.9 | 211.7 | 323.2 |
| 0.9 to 1.2 | 9.7 | 157.4 | 83.7 | 475.0 | 924.1 | 1278.7 |
| 1.2 to 1.5 | 3.8 | 126.7 | 227.3 | 280.6 | 361.3 | 964.9 |
| 1.5 to 1.8 | 11.7 | 150.2 | 342.2 | 944.2 | 669.9 | 1619.7 |
| 1.8 to 2.1 | 6.2 | 174.5 | 398.1 | 1058.5 | 668.2 | 1783.4 |
| 2.1 to 2.4 | 16.7 | 238.9 | 575.3 | 871.6 | 1825.9 | 2187.3 |
| 2.4 to 2.7 | 33.1 | 271.0 | 824.4 | 1092.3 | 1679.6 | 2484.0 |
| 2.7 to 3.0 | 29.7 | 255.0 | 726.3 | 1336.1 | 1732.9 | 2382.5 |
| 3.0 to 3.3 | 31.5 | 249.0 | 577.8 | 1190.0 | 1473.0 | 1973.6 |
| 3.3 to 3.6 | 28.5 | 265.3 | 668.4 | 1004.2 | 1443.8 | 1863.8 |
| 3.6 to 3.9 | 24.1 | 257.2 | 564.3 | 1016.7 | 1419.7 | 1684.2 |
| 3.9 to 4.2 | 31.1 | 242.9 | 618.7 | 914.0 | 1551.1 | 1607.0 |
| 4.2 to 4.5 | 31.4 | 233.0 | 578.4 | 918.8 | 1326.5 | 1421.5 |
| 4.5 to 4.8 | 37.8 | 216.7 | 474.7 | 931.4 | 1597.0 | 1342.0 |
| 4.8 to 5.1 | 23.8 | 213.3 | 465.8 | 852.1 | 1327.6 | 1185.2 |
| 5.1 to 5.4 | 22.6 | 199.0 | 466.8 | 901.3 | 1178.9 | 1117.0 |
| 5.4 to 5.7 | 24.5 | 165.1 | 427.2 | 685.0 | 926.9 | 884.9 |
| 5.7 to 6.0 | 18.8 | 152.8 | 369.9 | 672.9 | 934.1 | 801.5 |
| 6.0 to 6.3 | 19.1 | 133.0 | 289.7 | 626.5 | 838.5 | 659.8 |
| 6.3 to 6.5 | 22.1 | 118.9 | 285.8 | 598.7 | 833.5 | 617.8 |
| 6.5 to 6.8 | 15.5 | 111.5 | 305.2 | 431.8 | 775.5 | 533.6 |
| 6.8 to 7.1 | 17.7 | 118.2 | 301.5 | 566.6 | 716.9 | 553.3 |
| 7.1 to 7.4 | 16.5 | 113.0 | 363.8 | 641.5 | 914.3 | 610.9 |
| 7.4 to 7.7 | 24.7 | 156.8 | 341.9 | 548.2 | 1054.6 | 605.5 |
| 7.7 to 8.0 | 24.4 | 175.9 | 398.9 | 691.9 | 1194.8 | 694.8 |
| 8.0 to 8.3 | 23.9 | 164.0 | 378.2 | 792.2 | 1177.4 | 687.8 |
| 8.3 to 8.6 | 23.5 | 135.2 | 341.4 | 604.3 | 960.5 | 553.6 |
| 8.6 to 8.9 | 17.5 | 97.0 | 292.4 | 544.4 | 875.2 | 459.1 |
| 8.9 to 9.2 | 15.0 | 82.1 | 247.2 | 478.4 | 827.5 | 389.5 |
| 9.2 to 9.5 | 15.8 | 90.9 | 279.5 | 531.5 | 805.1 | 412.0 |
| 9.5 to 9.8 | 17.7 | 114.0 | 330.6 | 566.8 | 881.8 | 453.8 |
| 9.8 to 10.1 | 20.5 | 126.1 | 369.6 | 751.0 | 998.1 | 531.8 |
| 10.1 to 10.4 | 22.0 | 136.0 | 392.3 | 754.2 | 1100.8 | 547.2 |
| 10.4 to 10.7 | 21.3 | 125.6 | 358.1 | 667.6 | 1068.2 | 493.0 |
| 10.7 to 11.0 | 17.6 | 100.1 | 289.1 | 544.8 | 929.9 | 400.1 |
| 11.0 to 11.3 | 10.5 | 59.7 | 192.8 | 356.5 | 547.1 | 248.6 |
| 11.3 to 11.6 | 1.7 | 8.1 | 25.9 | 47.0 | 92.8 | 35.5 |

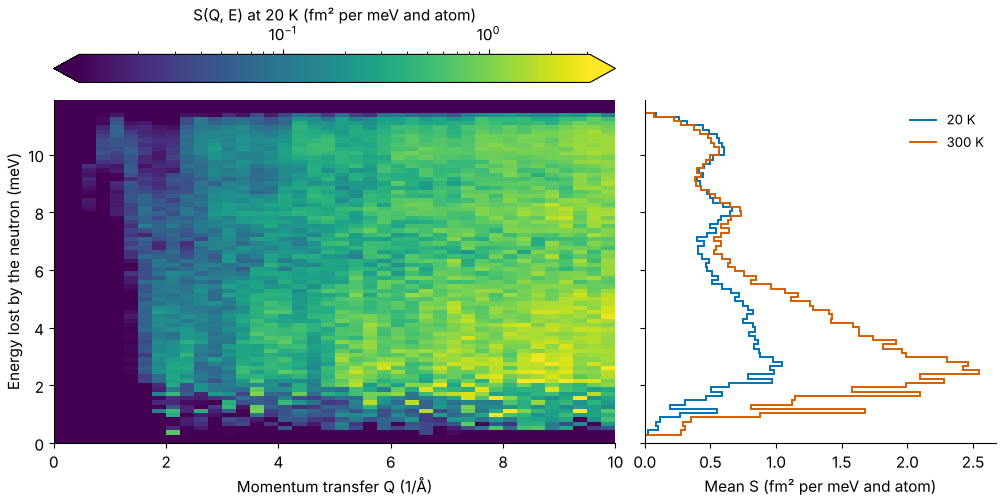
The coherent one-phonon scattering by a powder of ordering F3-333 at 20 K (left, on a logarithmic scale), and its mean over Q from 2 to 10 1/Å at two temperatures (right). The speckle comes from sampling 100 vectors in each shell of Q.

These are the peaks of the mean spectrum at 20 K. A peak is a bin, 0.15 meV wide, that stands over three combined standard errors above the dip between it and any higher one. The search starts after the first bin that lies wholly above 0.1 THz, and at most the ten highest are listed.

| Energy (meV) | THz | S (fm² per meV and atom) | Standard error of S over ten batches of directions |
| --- | --- | --- | --- |
| 2.8 | 0.67 | 1.0464 | ±0.0865 |
| 8.1 | 1.96 | 0.6633 | ±0.0296 |
| 10.2 | 2.47 | 0.6059 | ±0.0163 |

## Ordering F3-596

The phonons are the learned potential's, from a supercell of 1026 atoms. In each of 40 shells of Q, 0.25 1/Å thick, 100 vectors were drawn at random. The table gives S(Q, E) in thousandths of fm² per meV and atom, averaged over ranges of Q in 1/Å. Empty rows are skipped. Below the optical modes the scattering comes from few of the vectors, and is the least sure. Warming fills the low modes, but its thermal factor also weakens every one-phonon line, so the warm spectrum can lie under the cold one at high energies.

| Energy (meV) | 20 K, Q 0 to 2 | 20 K, Q 2 to 4 | 20 K, Q 4 to 6 | 20 K, Q 6 to 8 | 20 K, Q 8 to 10 | 300 K, Q 2 to 10 |
| --- | --- | --- | --- | --- | --- | --- |
| 0.3 to 0.6 | 1.4 | 48.7 | 19.6 | 24.1 | 73.8 | 224.4 |
| 0.6 to 0.9 | 3.0 | 13.1 | 38.5 | 143.5 | 126.0 | 284.6 |
| 0.9 to 1.2 | 10.0 | 139.0 | 58.8 | 480.6 | 524.2 | 1060.0 |
| 1.2 to 1.5 | 5.3 | 148.8 | 240.7 | 493.4 | 618.9 | 1244.1 |
| 1.5 to 1.8 | 11.4 | 141.1 | 306.4 | 684.9 | 846.3 | 1480.5 |
| 1.8 to 2.1 | 6.8 | 165.4 | 335.0 | 924.6 | 634.2 | 1591.9 |
| 2.1 to 2.4 | 18.3 | 261.3 | 665.6 | 1116.6 | 1760.5 | 2466.0 |
| 2.4 to 2.7 | 32.0 | 237.0 | 806.5 | 1036.8 | 1807.5 | 2424.3 |
| 2.7 to 3.0 | 33.1 | 276.0 | 647.8 | 1331.3 | 1496.1 | 2271.7 |
| 3.0 to 3.3 | 28.7 | 235.1 | 684.2 | 1182.9 | 1557.3 | 2064.0 |
| 3.3 to 3.5 | 28.6 | 282.2 | 619.7 | 1030.5 | 1374.2 | 1839.7 |
| 3.5 to 3.8 | 25.2 | 254.5 | 551.8 | 948.4 | 1378.1 | 1624.8 |
| 3.8 to 4.1 | 29.4 | 248.0 | 641.0 | 910.9 | 1502.5 | 1614.6 |
| 4.1 to 4.4 | 34.5 | 236.6 | 591.0 | 935.7 | 1382.3 | 1449.1 |
| 4.4 to 4.7 | 40.6 | 215.3 | 489.5 | 969.7 | 1692.4 | 1393.7 |
| 4.7 to 5.0 | 23.8 | 223.7 | 478.1 | 884.8 | 1362.5 | 1224.3 |
| 5.0 to 5.3 | 20.3 | 204.9 | 460.4 | 913.0 | 1099.6 | 1105.7 |
| 5.3 to 5.6 | 25.8 | 170.6 | 425.6 | 723.6 | 1039.3 | 924.7 |
| 5.6 to 5.9 | 18.0 | 157.5 | 391.3 | 673.7 | 855.4 | 806.6 |
| 5.9 to 6.2 | 18.9 | 129.3 | 293.4 | 641.0 | 952.7 | 684.8 |
| 6.2 to 6.5 | 24.5 | 121.0 | 292.6 | 580.0 | 756.1 | 606.8 |
| 6.5 to 6.8 | 14.6 | 115.3 | 301.2 | 446.1 | 848.7 | 546.0 |
| 6.8 to 7.1 | 17.4 | 122.4 | 324.8 | 575.0 | 772.3 | 579.9 |
| 7.1 to 7.4 | 18.5 | 118.4 | 330.1 | 637.2 | 893.8 | 594.7 |
| 7.4 to 7.7 | 23.4 | 149.3 | 357.6 | 571.0 | 951.8 | 598.2 |
| 7.7 to 8.0 | 24.5 | 179.1 | 410.2 | 685.8 | 1296.2 | 713.8 |
| 8.0 to 8.3 | 24.9 | 173.1 | 412.9 | 785.5 | 1257.0 | 718.7 |
| 8.3 to 8.6 | 24.0 | 138.8 | 317.8 | 671.5 | 980.6 | 567.5 |
| 8.6 to 8.9 | 18.6 | 97.6 | 304.5 | 563.5 | 866.0 | 468.0 |
| 8.9 to 9.2 | 16.0 | 92.8 | 275.7 | 480.6 | 871.8 | 414.8 |
| 9.2 to 9.5 | 15.8 | 90.7 | 306.0 | 536.5 | 836.1 | 426.2 |
| 9.5 to 9.8 | 17.9 | 113.0 | 311.0 | 601.7 | 868.2 | 453.5 |
| 9.8 to 10.0 | 18.3 | 112.4 | 333.8 | 649.7 | 971.9 | 481.1 |
| 10.0 to 10.3 | 21.8 | 133.8 | 385.0 | 781.4 | 1076.2 | 545.9 |
| 10.3 to 10.6 | 20.2 | 126.2 | 345.5 | 623.7 | 1008.0 | 472.1 |
| 10.6 to 10.9 | 17.2 | 95.9 | 293.9 | 550.0 | 891.4 | 395.9 |
| 10.9 to 11.2 | 13.4 | 72.3 | 232.7 | 433.4 | 687.8 | 304.8 |
| 11.2 to 11.5 | 2.9 | 16.1 | 47.4 | 92.3 | 154.1 | 64.5 |

These are the peaks of the mean spectrum at 20 K. A peak is a bin, 0.15 meV wide, that stands over three combined standard errors above the dip between it and any higher one. The search starts after the first bin that lies wholly above 0.1 THz, and at most the ten highest are listed.

| Energy (meV) | THz | S (fm² per meV and atom) | Standard error of S over ten batches of directions |
| --- | --- | --- | --- |
| 2.3 | 0.55 | 1.0810 | ±0.0791 |
| 8.1 | 1.95 | 0.6880 | ±0.0278 |
| 10.1 | 2.45 | 0.6327 | ±0.0183 |

## Ordering F3-866

The phonons are the learned potential's, from a supercell of 1026 atoms. In each of 40 shells of Q, 0.25 1/Å thick, 100 vectors were drawn at random. The table gives S(Q, E) in thousandths of fm² per meV and atom, averaged over ranges of Q in 1/Å. Empty rows are skipped. Below the optical modes the scattering comes from few of the vectors, and is the least sure. Warming fills the low modes, but its thermal factor also weakens every one-phonon line, so the warm spectrum can lie under the cold one at high energies.

| Energy (meV) | 20 K, Q 0 to 2 | 20 K, Q 2 to 4 | 20 K, Q 4 to 6 | 20 K, Q 6 to 8 | 20 K, Q 8 to 10 | 300 K, Q 2 to 10 |
| --- | --- | --- | --- | --- | --- | --- |
| 0.3 to 0.6 | 2.3 | 49.3 | 18.2 | 25.2 | 76.2 | 235.2 |
| 0.6 to 0.9 | 3.2 | 16.1 | 29.4 | 100.8 | 191.0 | 259.7 |
| 0.9 to 1.2 | 10.3 | 164.7 | 67.7 | 446.3 | 767.6 | 1168.6 |
| 1.2 to 1.5 | 5.0 | 126.1 | 249.8 | 472.3 | 407.4 | 1113.4 |
| 1.5 to 1.8 | 11.2 | 141.0 | 253.1 | 709.7 | 635.0 | 1336.7 |
| 1.8 to 2.1 | 7.0 | 180.2 | 451.7 | 1030.1 | 972.7 | 1926.4 |
| 2.1 to 2.4 | 17.9 | 248.3 | 662.8 | 992.3 | 1425.4 | 2245.6 |
| 2.4 to 2.7 | 30.6 | 277.2 | 763.1 | 1117.7 | 1947.2 | 2526.0 |
| 2.7 to 3.0 | 36.2 | 256.1 | 690.6 | 1312.2 | 1569.5 | 2281.2 |
| 3.0 to 3.3 | 29.9 | 227.7 | 613.4 | 1162.9 | 1427.2 | 1933.2 |
| 3.3 to 3.6 | 27.4 | 282.8 | 617.6 | 986.0 | 1455.1 | 1827.8 |
| 3.6 to 3.9 | 23.9 | 240.2 | 557.7 | 926.0 | 1339.2 | 1581.3 |
| 3.9 to 4.2 | 30.0 | 246.3 | 629.6 | 939.0 | 1473.3 | 1599.3 |
| 4.2 to 4.4 | 34.6 | 231.4 | 589.0 | 940.3 | 1477.9 | 1464.2 |
| 4.4 to 4.7 | 37.8 | 208.1 | 505.7 | 922.8 | 1624.8 | 1349.4 |
| 4.7 to 5.0 | 25.6 | 235.9 | 473.8 | 917.9 | 1383.0 | 1245.4 |
| 5.0 to 5.3 | 24.2 | 203.8 | 450.5 | 960.5 | 1167.1 | 1117.8 |
| 5.3 to 5.6 | 23.7 | 167.3 | 454.4 | 708.2 | 960.0 | 922.2 |
| 5.6 to 5.9 | 18.5 | 152.8 | 362.1 | 678.2 | 872.2 | 777.0 |
| 5.9 to 6.2 | 19.2 | 144.6 | 316.0 | 622.4 | 1009.4 | 711.3 |
| 6.2 to 6.5 | 24.5 | 116.7 | 287.2 | 585.2 | 843.2 | 609.6 |
| 6.5 to 6.8 | 15.0 | 112.4 | 318.7 | 528.3 | 758.4 | 564.4 |
| 6.8 to 7.1 | 19.1 | 127.6 | 324.3 | 529.9 | 825.1 | 573.7 |
| 7.1 to 7.4 | 17.9 | 126.5 | 360.7 | 663.5 | 958.1 | 629.9 |
| 7.4 to 7.7 | 25.2 | 158.3 | 365.7 | 592.4 | 1036.7 | 626.0 |
| 7.7 to 8.0 | 26.4 | 190.3 | 435.7 | 764.1 | 1320.4 | 754.1 |
| 8.0 to 8.3 | 24.6 | 171.4 | 399.1 | 832.9 | 1263.3 | 722.2 |
| 8.3 to 8.6 | 23.7 | 133.9 | 336.2 | 631.1 | 985.8 | 555.6 |
| 8.6 to 8.9 | 18.2 | 92.7 | 291.0 | 534.8 | 816.8 | 441.8 |
| 8.9 to 9.2 | 15.2 | 99.4 | 279.4 | 500.9 | 898.1 | 427.1 |
| 9.2 to 9.5 | 17.6 | 91.4 | 303.0 | 540.6 | 801.2 | 419.5 |
| 9.5 to 9.8 | 16.6 | 112.8 | 314.6 | 612.7 | 913.0 | 459.4 |
| 9.8 to 10.1 | 19.9 | 117.8 | 345.1 | 696.9 | 943.6 | 494.7 |
| 10.1 to 10.4 | 19.5 | 123.9 | 367.2 | 683.1 | 1025.1 | 501.5 |
| 10.4 to 10.7 | 18.1 | 107.4 | 310.6 | 577.0 | 893.6 | 420.2 |
| 10.7 to 11.0 | 15.4 | 88.5 | 270.3 | 486.6 | 839.9 | 361.0 |
| 11.0 to 11.3 | 11.3 | 65.1 | 200.5 | 374.7 | 604.5 | 264.0 |
| 11.3 to 11.6 | 3.0 | 15.8 | 45.2 | 92.8 | 146.5 | 63.6 |

These are the peaks of the mean spectrum at 20 K. A peak is a bin, 0.15 meV wide, that stands over three combined standard errors above the dip between it and any higher one. The search starts after the first bin that lies wholly above 0.1 THz, and at most the ten highest are listed.

| Energy (meV) | THz | S (fm² per meV and atom) | Standard error of S over ten batches of directions |
| --- | --- | --- | --- |
| 2.4 | 0.59 | 1.0965 | ±0.1234 |
| 7.9 | 1.92 | 0.7223 | ±0.0217 |
| 10.2 | 2.46 | 0.5561 | ±0.0153 |

## Limits

The bars cover the sampling alone. Incoherent scattering, absorption, scattering by several phonons and the modes' widths are left out, as is which Q and E an instrument can reach. Neutrons are strongly absorbed by natural Eu and Sm, and that absorption is left out. The potential has no spins, and magnetic scattering is left out. The scattering length of Eu is complex and depends on energy, and one real number is used for it. The scattering length of Sm is complex and depends on energy, and one real number is used for it.
